# Growing a film: the amorphous limit and substrates: MoXeO3, polymorph S227

The nominal charges in MoXeO3 are Mo +4, Xe +2 and O -2.

Five copies of S1, of 120 atoms each, were melted in the learned potential at 2000 K, which is superheated and no melting point, and held there for 8 ps. Each liquid was relaxed as it stood, and also cooled from 1500 to 400 K at 34.4 K/ps and then relaxed.

To melt it, the crystal was expanded and heated in steps. The slowest element's mean square displacement in each step, as the median of the five, and then in each held liquid over its second half:
```
1200 K  0.80 Å²
1600 K  2.39 Å²
2000 K  5.69 Å²
in the liquids: 5.4 5.6 8.3 5.9 8.1 Å²
```

Energies in meV/atom at 0 K. Strongest Bragg peak (S1 has 0.99; above 0.5 not counted as a glass). Share of the nominal anions bonded to another one.
```
melt  quench   E - E(S1)  V/V(S1)  Bragg peak  paired anions
   1  at once      +79.6     1.12        0.17           0.00  not fully relaxed
   2  at once      +92.7     1.14        0.15           0.00
   3  at once      +98.7     1.16        0.17           0.00
   4  at once      +87.0     1.14        0.17           0.00
   5  at once      +85.1     1.13        0.15           0.00
   1  cooled       +74.8     1.14        0.20           0.00
   2  cooled       +82.0     1.15        0.15           0.00
   3  cooled       +80.3     1.17        0.20           0.00
   4  cooled       +71.9     1.15        0.13           0.00
   5  cooled       +76.3     1.16        0.17           0.00
at once: 5 glasses, lowest +79.6, mean +88.6, standard deviation 7.3
cooled: 5 glasses, lowest +71.9, mean +77.1, standard deviation 4.1
```

The samples are small and were cooled in picoseconds, so a real amorphous film would lie lower, and the limit is an upper bound. The standard deviation is between melts, and leaves out the error of the potential. Only lattices were compared, with nothing calculated of the interface or of reactions at it. Matches in large cells often arise by chance.

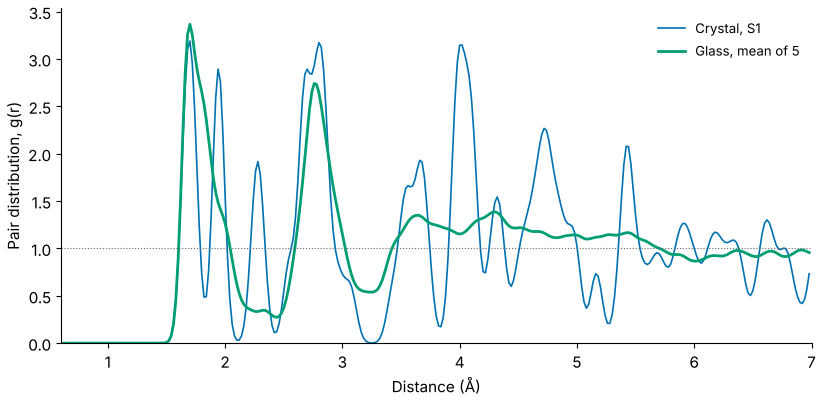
The pair distribution of all atoms in S1 and in the cooled glasses, broadened by 0.05 Å.

Each close polymorph's matches follow. Planes are indexed in the conventional cell on the first line, and a positive strain stretches the film.

```
S227: P2_1/c, a b c 16.425 6.826 7.908, angles 90.0 95.9 90.0, from DFT
substrate  face        film plane  cells, film:substrate  area (Å²)  film's strains (%)
GaAs       (1 1 1)     (1 0 0)                       1:4       55.3  +1.37 +1.03
Ge         (1 1 1)     (1 0 0)                       1:4       55.4  +1.46 +1.11
GaP        (1 1 1)     (1 0 0)                       1:4       51.2  -2.40 -2.73
Si         (1 1 1)     (1 0 0)                       1:4       51.2  -2.49 -2.82
MgO        (1 1 1)     (1 0 0)                      2:14      106.3  -0.62 -0.96
Au         (1 1 1)     (1 0 0)                      2:14      102.1  -2.60 -2.94
substrates that match: 7 of 29, the first 6 shown
```

```
S112: P1, a b c 5.333 8.294 18.034, angles 88.6 84.7 74.6, from DFT
substrate  face        film plane  cells, film:substrate  area (Å²)  film's strains (%)
GaP        (1 1 0)     (0 1 1)                       1:5      104.6  +2.45 -2.61
Si         (1 1 0)     (0 1 1)                       1:5      104.4  +2.36 -2.69
substrates that match: 2 of 29
```

```
S51: P-1, a b c 5.332 8.297 17.754, angles 77.3 87.2 74.4, from DFT
substrates that match: 0 of 29
```

```
S63: P-1, a b c 5.339 10.679 17.703, angles 104.8 93.9 93.2, from DFT
substrate  face        film plane  cells, film:substrate  area (Å²)  film's strains (%)
Au         (1 1 1)     (0 0 1)                      2:15      109.3  -1.16 -2.83
MgO        (1 1 1)     (0 0 1)                      2:15      113.8  +0.86 -0.86
substrates that match: 2 of 29
```

```
S69: P1, a b c 5.335 10.685 17.818, angles 76.2 84.4 86.8, from DFT
substrate  face        film plane  cells, film:substrate  area (Å²)  film's strains (%)
Au         (1 1 1)     (0 0 1)                      2:15      109.3  -1.12 -2.85
MgO        (1 1 1)     (0 0 1)                      2:15      113.8  +0.89 -0.87
substrates that match: 2 of 29
```

```
S2: P-1, a b c 3.931 7.322 15.520, angles 96.2 91.1 90.0, from DFT
substrate  face        film plane  cells, film:substrate  area (Å²)  film's strains (%)
GaP        (0 0 1)     (0 1 0)                       1:4       59.2  -0.37 -2.63
Si         (0 0 1)     (0 1 0)                       1:4       59.1  -0.46 -2.71
SrTiO3     (1 1 0)     (0 1 -1)                      1:3       64.4  +1.08 -1.26
NaCl       (0 0 1)     (0 1 0)                       1:4       61.6  +1.68 -0.62
Ge         (0 0 1)     (0 1 -1)                      1:4       63.9  +1.91 -2.81
GaAs       (0 0 1)     (0 1 -1)                      1:4       63.8  +1.82 -2.89
substrates that match: 10 of 29, the first 6 shown
```

```
S9: P1, a b c 3.924 7.326 31.140, angles 96.6 90.6 90.1, from DFT
substrate  face        film plane  cells, film:substrate  area (Å²)  film's strains (%)
GaP        (0 0 1)     (0 1 0)                       1:8      118.3  -0.95 -2.21
Si         (0 0 1)     (0 1 0)                       1:8      118.1  -1.04 -2.30
CaF2       (0 0 1)     (0 1 0)                       1:8      117.2  -1.43 -2.69
substrates that match: 3 of 29
```

```
S5: P1, a b c 3.928 7.330 31.078, angles 92.3 93.2 90.0, from DFT
substrates that match: 0 of 29
```

```
S1: P2_1/m, a b c 3.929 11.026 14.857, angles 90.0 91.1 90.0, from DFT
substrate  face        film plane  cells, film:substrate  area (Å²)  film's strains (%)
SrTiO3     (1 1 0)     (0 0 1)                       1:2       43.0  -0.03 -0.80
GaP        (1 1 0)     (0 0 1)                       1:2       41.8  -1.34 -2.10
KTaO3      (1 1 0)     (0 0 1)                       1:2       44.8  +2.15 +1.36
Si         (1 1 0)     (0 0 1)                       1:2       41.8  -1.42 -2.18
GaAs       (1 1 0)     (0 0 1)                       1:2       45.1  +2.48 +1.69
Ge         (1 1 0)     (0 0 1)                       1:2       45.2  +2.56 +1.77
substrates that match: 8 of 29, the first 6 shown
```

```
S6: P-1, a b c 3.925 11.015 14.925, angles 90.1 90.4 90.0, from DFT
substrate  face        film plane  cells, film:substrate  area (Å²)  film's strains (%)
SrTiO3     (1 1 0)     (0 0 1)                       1:2       43.0  +0.07 -0.72
GaP        (1 1 0)     (0 0 1)                       1:2       41.8  -1.24 -2.02
Si         (1 1 0)     (0 0 1)                       1:2       41.8  -1.33 -2.10
KTaO3      (1 1 0)     (0 0 1)                       1:2       44.8  +2.25 +1.44
CaF2       (1 1 0)     (0 0 1)                       1:2       41.4  -1.72 -2.50
GaAs       (1 1 0)     (0 0 1)                       1:2       45.1  +2.58 +1.77
substrates that match: 8 of 29, the first 6 shown
```

```
S8: P1, a b c 3.929 16.527 22.013, angles 68.4 90.0 89.0, from DFT
substrate  face        film plane  cells, film:substrate  area (Å²)  film's strains (%)
SrTiO3     (1 1 0)     (0 0 1)                       1:3       64.4  +0.61 -1.35
GaP        (1 1 0)     (0 0 1)                       1:3       62.8  -0.71 -2.64
Si         (1 1 0)     (0 0 1)                       1:3       62.6  -0.79 -2.72
KTaO3      (1 1 0)     (0 0 1)                       1:3       67.3  +2.80 +0.80
CaF2       (1 1 0)     (0 1 0)                       1:4       82.9  -1.65 -2.58
GaAs       (1 1 0)     (0 1 1)                       1:4       90.3  +2.61 +1.21
substrates that match: 7 of 29, the first 6 shown
```

```
S7: Pc, a b c 3.925 14.928 11.015, angles 90.0 90.0 90.0, from DFT
substrate  face        film plane  cells, film:substrate  area (Å²)  film's strains (%)
SrTiO3     (1 1 0)     (0 1 0)                       1:2       43.0  +0.07 -0.70
GaP        (1 1 0)     (0 1 0)                       1:2       41.8  -1.24 -2.00
Si         (1 1 0)     (0 1 0)                       1:2       41.8  -1.33 -2.09
KTaO3      (1 1 0)     (0 1 0)                       1:2       44.8  +2.25 +1.46
CaF2       (1 1 0)     (0 1 0)                       1:2       41.4  -1.72 -2.48
GaAs       (1 1 0)     (0 1 0)                       1:2       45.1  +2.58 +1.79
substrates that match: 8 of 29, the first 6 shown
```

```
S4: Cm, a b c 29.850 22.063 3.925, angles 90.0 90.9 90.0, from DFT
substrate  face        film plane  cells, film:substrate  area (Å²)  film's strains (%)
SrTiO3     (1 1 0)     (1 0 0)                       1:4       85.9  -0.08 -0.72
GaP        (1 1 0)     (1 0 0)                       1:4       83.7  -1.39 -2.02
KTaO3      (1 1 0)     (1 0 0)                       1:4       89.7  +2.09 +1.44
Si         (1 1 0)     (1 0 0)                       1:4       83.5  -1.48 -2.11
CaF2       (1 1 0)     (1 0 0)                       1:4       82.9  -1.87 -2.50
GaAs       (1 1 0)     (1 0 0)                       1:4       90.3  +2.42 +1.77
substrates that match: 7 of 29, the first 6 shown
```

Those substrates' conventional cells, in Å, as relaxed in r²SCAN+rVV10:
```
GaAs     F-43m     5.649 5.649 5.649
Ge       Fd-3m     5.654 5.654 5.654
GaP      F-43m     5.439 5.439 5.439
Si       Fd-3m     5.434 5.434 5.434
MgO      Fm-3m     4.187 4.187 4.187
Au       Fm-3m     4.103 4.103 4.103
SrTiO3   Pm-3m     3.897 3.897 3.897
NaCl     Fm-3m     5.551 5.551 5.551
CaF2     Fm-3m     5.413 5.413 5.413
KTaO3    Pm-3m     3.982 3.982 3.982
```
